# Infrared spectrum and reflectivity: Cs2KZn6H12Au3N6O30, polymorph F1

The nominal charges in Cs2KZn6H12Au3N6O30 are Cs +1, K +1, Zn +2, H +1, Au +1, N +5 and O -2.

Polymorph F1 of Cs2KZn6H12Au3N6O30 has several orderings, and each that is calculated stands for those nearest to it. At 300 K, ordering F1-1 (P1) stands for 94% of the polymorph. Orderings that stand for the other 6% weren't taken further.

## The lines

A vibration absorbs infrared light if it moves charge. Its dipole p is the sum over the atoms of the Born charge times the mass-weighted eigenvector over the root of the mass. The modes are from r²SCAN+rVV10 and the Born charges from r²SCAN, both in our DFT code. A line's strength, averaged over directions, is 974.88 |p|² in km/mol of cells, with p in e/√amu. For the strongest, at 3016 cm⁻¹ (A), that is 974.88 × 3.73505 = 3641.2 km/mol, and the cell holds one formula unit.

| cm⁻¹ | µm | Symmetry | Strength (km/mol per formula unit) | Share of all (%) | Share along x, y, z (%) | Kinetic energy and motion |
| --- | --- | --- | --- | --- | --- | --- |
| 30.6 | 326.9 | A | 0.705 | 0.0 | 95 5 0 | Cs 42%, O 22%, Au 21% |
| 32.1 | 311.8 | A | 0.976 | 0.0 | 0 14 86 | Cs 52%, O 19%, Au 17% |
| 39.5 | 253.1 | A | 0.966 | 0.0 | 5 95 0 | O 28%, Cs 26%, Zn 24% |
| 40.2 | 248.7 | A | 3.84 | 0.0 | 71 20 9 | Cs 48%, O 22% |
| 42.9 | 232.9 | A | 8.68 | 0.0 | 59 16 24 | Au 47%, O 21%, Cs 17% |
| 46.0 | 217.5 | A | 6.12 | 0.0 | 90 5 5 | Zn 26%, Au 26%, O 23% |
| 47.8 | 209.0 | A | 7.66 | 0.0 | 87 10 3 | O 36%, Au 24%, Cs 15% |
| 49.3 | 202.7 | A | 16.0 | 0.0 | 10 3 86 | Au 35%, Cs 28%, O 19% |
| 52.4 | 190.7 | A | 3.66 | 0.0 | 81 1 19 | Au 43%, Zn 22%, O 21% |
| 56.4 | 177.4 | A | 3.65 | 0.0 | 26 29 45 | O 34%, Cs 32% |
| 56.9 | 175.7 | A | 3.84 | 0.0 | 27 28 45 | O 29%, Cs 25%, Zn 22% |
| 58.1 | 172.2 | A | 3.23 | 0.0 | 27 52 22 | O 29%, Au 27%, Cs 18% |
| 59.5 | 168.1 | A | 10.6 | 0.0 | 82 5 13 | O 33%, Cs 24%, Au 18% |
| 60.2 | 166.1 | A | 5.49 | 0.0 | 93 2 5 | Au 44%, O 25%, Zn 21% |
| 62.7 | 159.4 | A | 7.89 | 0.0 | 19 1 80 | O 40%, Zn 20% |
| 67.9 | 147.2 | A | 19.0 | 0.1 | 56 3 42 | O 33%, Au 30%, Zn 16% |
| 69.1 | 144.7 | A | 11.0 | 0.0 | 85 13 1 | Zn 36%, O 32%, Au 21% |
| 73.0 | 136.9 | A | 18.1 | 0.1 | 100 0 0 | O 50%, Zn 17% |
| 75.5 | 132.4 | A | 4.09 | 0.0 | 8 86 6 | O 30%, Cs 25%, Zn 18% |
| 76.3 | 131.1 | A | 8.93 | 0.0 | 54 4 42 | Zn 35%, O 30%, Au 18% |
| 78.9 | 126.8 | A | 3.51 | 0.0 | 66 1 33 | Zn 30%, O 28%, Au 22% |
| 79.5 | 125.7 | A | 14.2 | 0.0 | 16 84 0 | O 46%, Zn 19%, Au 17% |
| 83.3 | 120.0 | A | 16.5 | 0.0 | 22 0 78 | Au 37%, Zn 28%, O 26% |
| 84.4 | 118.5 | A | 18.1 | 0.1 | 7 91 2 | O 39%, Au 21%, Zn 17% |
| 87.5 | 114.3 | A | 4.98 | 0.0 | 21 19 60 | O 61% |
| 90.2 | 110.8 | A | 35.5 | 0.1 | 11 89 0 | O 58% |
| 91.8 | 108.9 | A | 7.89 | 0.0 | 51 5 43 | O 55%, Zn 20% |
| 94.5 | 105.8 | A | 14.4 | 0.0 | 18 21 61 | O 63% |
| 96.2 | 104.0 | A | 9.01 | 0.0 | 13 66 21 | O 60%, Zn 22% |
| 99.6 | 100.4 | A | 52.7 | 0.2 | 78 1 21 | O 54% |
| 101.6 | 98.5 | A | 33.1 | 0.1 | 0 0 100 | O 54%, Zn 29% |
| 103.1 | 97.0 | A | 6.83 | 0.0 | 14 18 68 | O 45%, Zn 25%, Au 19% |
| 104.7 | 95.5 | A | 5.54 | 0.0 | 68 23 9 | O 59%, Zn 22% |
| 106.6 | 93.8 | A | 17.4 | 0.1 | 5 47 48 | O 51%, Zn 18% |
| 110.4 | 90.6 | A | 29.7 | 0.1 | 7 39 54 | O 58%, Zn 27% |
| 113.2 | 88.3 | A | 48.5 | 0.1 | 6 29 65 | O 59% |
| 113.8 | 87.9 | A | 17.9 | 0.1 | 4 30 66 | O 69% |
| 115.8 | 86.4 | A | 7.35 | 0.0 | 35 51 13 | O 52%, Zn 31% |
| 116.9 | 85.5 | A | 18.1 | 0.1 | 2 10 88 | O 56%, Zn 22% |
| 117.7 | 85.0 | A | 4.12 | 0.0 | 72 0 28 | O 46%, Zn 32% |
| 120.4 | 83.1 | A | 7.50 | 0.0 | 1 65 34 | O 82%; turns NO₃ groups |
| 121.5 | 82.3 | A | 43.4 | 0.1 | 78 16 6 | O 67%, Zn 16% |
| 123.6 | 80.9 | A | 25.2 | 0.1 | 38 17 45 | O 61%, Zn 24% |
| 123.8 | 80.8 | A | 10.0 | 0.0 | 75 5 20 | O 69%, Zn 22% |
| 128.7 | 77.7 | A | 15.3 | 0.0 | 1 62 37 | O 49%, Zn 32% |
| 131.2 | 76.2 | A | 22.7 | 0.1 | 74 17 9 | O 79% |
| 133.7 | 74.8 | A | 7.83 | 0.0 | 90 0 10 | O 50%, Zn 38% |
| 134.9 | 74.1 | A | 12.3 | 0.0 | 16 32 52 | O 54%, Zn 31% |
| 136.5 | 73.3 | A | 21.1 | 0.1 | 92 7 1 | O 58%, Zn 26% |
| 138.6 | 72.2 | A | 14.6 | 0.0 | 65 35 0 | O 50%, Zn 38% |
| 139.9 | 71.5 | A | 0.482 | 0.0 | 70 28 2 | O 83%; turns NO₃ groups |
| 142.9 | 70.0 | A | 19.2 | 0.1 | 16 7 77 | O 66%, Zn 21% |
| 146.5 | 68.3 | A | 48.4 | 0.1 | 38 2 60 | O 67%, Zn 15% |
| 148.9 | 67.2 | A | 43.0 | 0.1 | 6 90 4 | O 58%, Zn 18% |
| 150.6 | 66.4 | A | 33.3 | 0.1 | 37 26 37 | O 75% |
| 152.3 | 65.6 | A | 30.0 | 0.1 | 18 20 62 | O 65%, Zn 19% |
| 155.1 | 64.5 | A | 20.4 | 0.1 | 7 2 90 | O 47%, Zn 44% |
| 159.1 | 62.8 | A | 17.0 | 0.0 | 0 91 9 | O 52%, K 30% |
| 159.5 | 62.7 | A | 51.3 | 0.1 | 68 13 18 | O 64%, K 17% |
| 164.1 | 60.9 | A | 31.4 | 0.1 | 61 1 39 | O 61%, Zn 22% |
| 173.9 | 57.5 | A | 14.4 | 0.0 | 19 24 57 | O 77%, Zn 17%; turns NO₃ groups |
| 176.2 | 56.7 | A | 32.4 | 0.1 | 41 57 2 | O 66%, Zn 26% |
| 180.4 | 55.4 | A | 9.06 | 0.0 | 87 0 13 | O 81%; turns NO₃ groups |
| 182.3 | 54.9 | A | 19.4 | 0.1 | 2 61 37 | O 81% |
| 189.5 | 52.8 | A | 20.6 | 0.1 | 11 32 57 | O 58%, Zn 34% |
| 192.5 | 51.9 | A | 17.0 | 0.0 | 53 0 47 | O 76%, Zn 18% |
| 199.7 | 50.1 | A | 34.2 | 0.1 | 68 2 30 | O 73%, Zn 17% |
| 201.5 | 49.6 | A | 10.0 | 0.0 | 41 59 0 | O 87% |
| 209.6 | 47.7 | A | 19.4 | 0.1 | 9 89 3 | O 78%; shifts OH groups |
| 211.6 | 47.3 | A | 68.0 | 0.2 | 68 0 32 | O 78% |
| 220.4 | 45.4 | A | 29.6 | 0.1 | 46 44 10 | O 61%, Zn 26% |
| 230.9 | 43.3 | A | 48.8 | 0.1 | 11 88 0 | O 52%, Zn 39% |
| 247.5 | 40.4 | A | 73.4 | 0.2 | 80 1 19 | O 86% |
| 273.3 | 36.6 | A | 26.3 | 0.1 | 0 9 90 | O 85%; shifts OH groups |
| 277.7 | 36.0 | A | 70.9 | 0.2 | 65 4 31 | O 71%, Zn 20%; stretches Zn–O |
| 290.3 | 34.4 | A | 41.1 | 0.1 | 72 25 2 | O 86%; shifts OH groups, stretching Zn–O |
| 297.6 | 33.6 | A | 141 | 0.4 | 33 55 12 | O 88%; shifts OH groups |
| 301.7 | 33.1 | A | 85.4 | 0.2 | 26 64 10 | O 87%; shifts OH groups, stretching Zn–O |
| 311.4 | 32.1 | A | 161 | 0.5 | 19 2 79 | O 76%, Zn 16% |
| 322.4 | 31.0 | A | 51.9 | 0.2 | 3 94 2 | O 83%; shifts OH groups |
| 335.0 | 29.8 | A | 208 | 0.6 | 77 21 1 | O 82%; shifts OH groups, stretching Zn–O |
| 364.2 | 27.5 | A | 171 | 0.5 | 3 97 0 | O 82%; shifts OH groups, stretching Zn–O |
| 374.1 | 26.7 | A | 60.9 | 0.2 | 18 9 73 | O 87%; shifts OH groups, stretching Zn–O |
| 383.1 | 26.1 | A | 81.7 | 0.2 | 44 45 11 | O 83%; shifts OH groups, stretching Zn–O |
| 397.7 | 25.1 | A | 1.54 | 0.0 | 0 46 54 | O 81%; shifts OH groups, stretching Zn–O |
| 400.7 | 25.0 | A | 200 | 0.6 | 61 35 4 | O 79%; shifts OH groups, stretching Zn–O |
| 406.8 | 24.6 | A | 176 | 0.5 | 30 58 12 | O 77%, Zn 17%; shifts OH groups, stretching Zn–O |
| 421.3 | 23.7 | A | 27.7 | 0.1 | 0 100 0 | O 83%; shifts OH groups, stretching Zn–O |
| 424.4 | 23.6 | A | 19.1 | 0.1 | 30 66 4 | O 88%; shifts OH groups, stretching Zn–O |
| 433.0 | 23.1 | A | 225 | 0.7 | 55 38 7 | O 77%, Zn 20%; shifts OH groups, stretching Zn–O |
| 437.9 | 22.8 | A | 107 | 0.3 | 3 23 74 | O 83%; shifts OH groups, stretching Zn–O |
| 441.4 | 22.7 | A | 87.6 | 0.3 | 33 28 38 | O 75%, Zn 20%; shifts OH groups, stretching Zn–O |
| 458.1 | 21.8 | A | 17.4 | 0.1 | 32 14 53 | O 82%; shifts H₂O groups, stretching Zn–O |
| 462.4 | 21.6 | A | 29.7 | 0.1 | 37 63 0 | O 86%; shifts OH groups, stretching Zn–O |
| 475.6 | 21.0 | A | 4.35 | 0.0 | 15 85 0 | O 90%; shifts OH groups, stretching Au–O |
| 494.3 | 20.2 | A | 43.7 | 0.1 | 13 86 1 | O 83%; shifts OH groups, stretching Zn–O |
| 508.6 | 19.7 | A | 208 | 0.6 | 67 32 1 | O 82%; shifts OH groups, stretching Zn–O and Au–O |
| 513.3 | 19.5 | A | 197 | 0.6 | 63 37 0 | O 74%, H 17%; shifts OH groups, stretching Zn–O and Au–O |
| 521.4 | 19.2 | A | 18.5 | 0.1 | 90 9 2 | O 87%; shifts OH groups, stretching Zn–O and Au–O |
| 527.0 | 19.0 | A | 176 | 0.5 | 75 13 12 | O 79%; shifts OH groups, stretching Zn–O and Au–O |
| 535.3 | 18.7 | A | 270 | 0.8 | 24 21 55 | O 69%, H 24%; shifts OH groups, stretching Zn–O and Au–O |
| 541.7 | 18.5 | A | 40.9 | 0.1 | 30 13 57 | O 60%, H 33%; shifts OH groups, stretching Au–O |
| 558.5 | 17.9 | A | 258 | 0.8 | 3 73 24 | O 75%; shifts OH groups, stretching Zn–O |
| 572.1 | 17.5 | A | 56.6 | 0.2 | 12 22 66 | O 78%; shifts OH groups, stretching Zn–O |
| 590.8 | 16.9 | A | 102 | 0.3 | 1 93 6 | O 87%; shifts OH groups, stretching Au–O |
| 641.9 | 15.6 | A | 223 | 0.6 | 5 95 0 | O 93%; stretches Au–O |
| 644.4 | 15.5 | A | 180 | 0.5 | 23 28 49 | H 89%; turns OH groups |
| 671.1 | 14.9 | A | 160 | 0.5 | 31 16 53 | H 90%; turns OH groups |
| 706.1 | 14.2 | A | 31.2 | 0.1 | 58 30 13 | O 86%; bends NO₃ groups |
| 707.7 | 14.1 | A | 22.3 | 0.1 | 37 4 58 | O 77%, H 17%; bends NO₃ groups |
| 712.2 | 14.0 | A | 5.03 | 0.0 | 79 3 18 | O 88%; bends NO₃ groups |
| 713.5 | 14.0 | A | 5.81 | 0.0 | 23 22 55 | O 71%, H 24%; bends NO₃ groups |
| 714.5 | 14.0 | A | 61.2 | 0.2 | 40 33 27 | O 72%, H 23%; bends NO₃ groups |
| 718.1 | 13.9 | A | 0.674 | 0.0 | 32 27 41 | O 94%; bends NO₃ groups |
| 722.0 | 13.8 | A | 1.58 | 0.0 | 16 66 18 | O 94%; bends NO₃ groups |
| 725.1 | 13.8 | A | 1.82 | 0.0 | 51 39 10 | O 94%; bends NO₃ groups |
| 734.5 | 13.6 | A | 4.51 | 0.0 | 98 1 0 | O 69%, H 26%; bends NO₃ groups |
| 739.8 | 13.5 | A | 46.5 | 0.1 | 77 20 3 | O 71%, H 24%; bends NO₃ groups |
| 746.9 | 13.4 | A | 101 | 0.3 | 71 22 7 | O 60%, H 36%; bends NO₃ groups |
| 749.3 | 13.3 | A | 55.5 | 0.2 | 41 59 0 | H 52%, O 45% |
| 753.8 | 13.3 | A | 155 | 0.4 | 0 78 22 | H 61%, O 37%; turns OH groups |
| 758.4 | 13.2 | A | 37.0 | 0.1 | 15 69 15 | O 74%, H 21%; bends NO₃ groups |
| 765.8 | 13.1 | A | 7.76 | 0.0 | 46 5 50 | O 93%; bends NO₃ groups |
| 798.4 | 12.5 | A | 246 | 0.7 | 34 48 18 | N 57%, H 24%, O 19%; bends NO₃ groups |
| 798.7 | 12.5 | A | 77.6 | 0.2 | 8 92 0 | N 64%, O 21%; bends NO₃ groups |
| 803.6 | 12.4 | A | 290 | 0.8 | 60 24 16 | H 51%, N 34% |
| 807.9 | 12.4 | A | 14.0 | 0.0 | 89 0 11 | N 68%, O 21%; bends NO₃ groups |
| 811.7 | 12.3 | A | 336 | 1.0 | 100 0 0 | H 80%; turns OH groups |
| 814.5 | 12.3 | A | 32.0 | 0.1 | 76 24 1 | N 65%, O 20%; bends NO₃ groups |
| 818.3 | 12.2 | A | 7.36 | 0.0 | 4 91 5 | N 72%, O 22%; bends NO₃ groups |
| 822.6 | 12.2 | A | 35.5 | 0.1 | 45 15 40 | N 67%, O 21%; bends NO₃ groups |
| 846.9 | 11.8 | A | 207 | 0.6 | 92 3 6 | H 82%; turns OH groups |
| 859.6 | 11.6 | A | 137 | 0.4 | 64 1 35 | H 85%; turns OH groups |
| 865.3 | 11.6 | A | 52.0 | 0.2 | 31 45 25 | H 87%; turns H₂O groups |
| 899.3 | 11.1 | A | 59.3 | 0.2 | 2 98 0 | H 88%; turns OH groups |
| 923.2 | 10.8 | A | 30.4 | 0.1 | 3 96 2 | H 94% |
| 939.3 | 10.6 | A | 243 | 0.7 | 55 43 2 | H 91%; turns OH groups |
| 948.2 | 10.5 | A | 293 | 0.9 | 0 78 22 | H 89%; turns OH groups |
| 966.6 | 10.3 | A | 328 | 1.0 | 29 17 55 | H 92%; turns OH groups |
| 987.7 | 10.1 | A | 249 | 0.7 | 10 89 1 | H 91%; turns OH groups |
| 1020.4 | 9.8 | A | 74.0 | 0.2 | 0 51 49 | H 91%; turns OH groups |
| 1035.8 | 9.7 | A | 23.2 | 0.1 | 1 94 5 | H 95%; turns H₂O groups |
| 1040.1 | 9.6 | A | 97.8 | 0.3 | 34 11 55 | H 93%; turns OH groups |
| 1053.6 | 9.5 | A | 163 | 0.5 | 2 16 82 | O 93%; stretches N–O |
| 1055.6 | 9.5 | A | 69.8 | 0.2 | 0 98 2 | O 92%; stretches N–O |
| 1061.3 | 9.4 | A | 56.2 | 0.2 | 98 1 1 | O 82%, H 16%; stretches N–O symmetrically |
| 1068.8 | 9.4 | A | 1.53 | 0.0 | 45 51 4 | H 71%, O 28%; turns OH groups |
| 1070.4 | 9.3 | A | 212 | 0.6 | 14 53 34 | H 64%, O 35%; turns OH groups |
| 1074.2 | 9.3 | A | 62.0 | 0.2 | 1 13 85 | O 91%; stretches N–O symmetrically |
| 1076.1 | 9.3 | A | 104 | 0.3 | 14 75 10 | O 80%, H 19%; stretches N–O symmetrically |
| 1076.9 | 9.3 | A | 5.46 | 0.0 | 92 8 0 | O 89%; stretches N–O symmetrically |
| 1136.1 | 8.8 | A | 51.3 | 0.1 | 11 22 67 | H 92%; turns OH groups |
| 1317.4 | 7.6 | A | 1697 | 4.9 | 16 60 25 | N 67%, O 33%; stretches N–O out of phase |
| 1319.4 | 7.6 | A | 726 | 2.1 | 13 36 52 | N 68%, O 31%; stretches N–O out of phase |
| 1344.2 | 7.4 | A | 459 | 1.3 | 14 86 0 | N 68%, O 31%; stretches N–O out of phase |
| 1352.1 | 7.4 | A | 232 | 0.7 | 48 38 15 | N 69%, O 29%; stretches N–O out of phase |
| 1355.6 | 7.4 | A | 1544 | 4.5 | 41 48 11 | N 70%, O 28%; stretches N–O out of phase |
| 1357.5 | 7.4 | A | 779 | 2.3 | 2 3 95 | N 70%, O 29%; stretches N–O out of phase |
| 1411.8 | 7.1 | A | 1409 | 4.1 | 52 35 13 | N 70%, O 28%; stretches N–O out of phase |
| 1430.4 | 7.0 | A | 457 | 1.3 | 27 29 44 | N 70%, O 29%; stretches N–O out of phase |
| 1443.1 | 6.9 | A | 761 | 2.2 | 15 73 12 | N 70%, O 29%; stretches N–O out of phase |
| 1458.7 | 6.9 | A | 393 | 1.1 | 55 1 45 | N 70%, O 29%; stretches N–O out of phase |
| 1491.8 | 6.7 | A | 811 | 2.4 | 35 17 48 | N 68%, O 31%; stretches N–O out of phase |
| 1496.1 | 6.7 | A | 950 | 2.8 | 25 0 75 | N 70%, O 30%; stretches N–O out of phase |
| 1638.2 | 6.1 | A | 42.0 | 0.1 | 46 50 4 | H 92%; bends H₂O groups |
| 3016.2 | 3.3 | A | 3641 | 10.6 | 6 47 48 | H 92%; stretches O–H |
| 3063.4 | 3.3 | A | 2146 | 6.2 | 91 1 8 | H 95%; stretches O–H |
| 3268.8 | 3.1 | A | 2313 | 6.7 | 21 5 74 | H 94%; stretches O–H |
| 3342.0 | 3.0 | A | 745 | 2.2 | 2 11 87 | H 94%; stretches O–H |
| 3453.4 | 2.9 | A | 1416 | 4.1 | 87 12 1 | H 94%; stretches O–H |
| 3507.7 | 2.9 | A | 562 | 1.6 | 27 42 31 | H 94%; stretches O–H |
| 3540.6 | 2.8 | A | 881 | 2.6 | 0 1 98 | H 94%; stretches O–H |
| 3557.9 | 2.8 | A | 1194 | 3.5 | 55 4 41 | H 94%; stretches O–H |
| 3577.7 | 2.8 | A | 610 | 1.8 | 0 34 66 | H 94%; stretches O–H |
| 3643.7 | 2.7 | A | 530 | 1.5 | 25 17 58 | H 94%; stretches O–H |
| 3672.3 | 2.7 | A | 567 | 1.6 | 61 31 8 | H 94%; stretches O–H |
| 3735.5 | 2.7 | A | 134 | 0.4 | 15 47 38 | H 94%; stretches O–H |

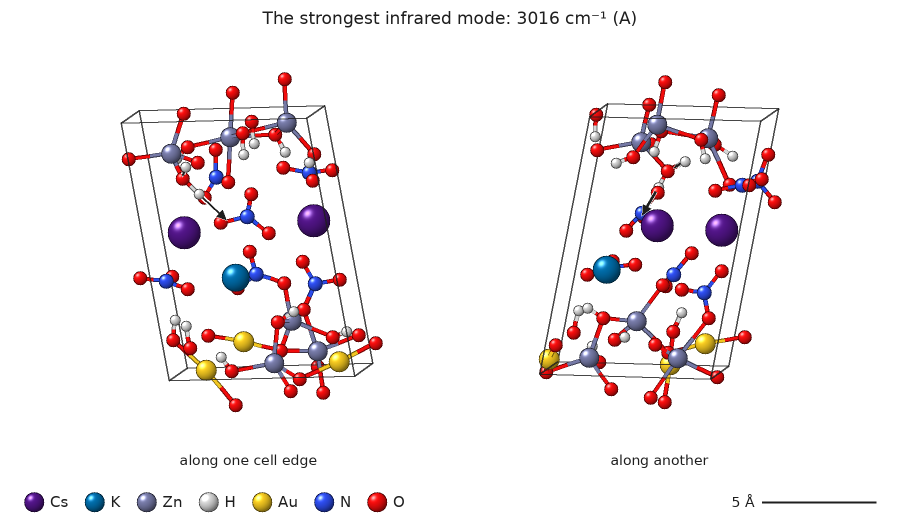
The strongest infrared mode of ordering F1-1 (P1), at 3016 cm⁻¹ (A). Its kinetic energy and motion: H 92%; stretches O–H. The arrows give the atoms' displacements, much enlarged and seen along two edges of the cell. Those under 15% of the largest are left out.

## The spectrum

A line's oscillator tensor is S(αβ) = 4π(e²/4πε₀) p(α) p(β)/V, with e²/4πε₀ = 14.400 eV Å and V = 758.11 Å³, times 521.47² to put it in cm⁻². With ε∞, from the permittivity's run, in the last row:

| cm⁻¹ | S xx | yy | zz | yz | xz | xy |
| --- | --- | --- | --- | --- | --- | --- |
| 30.6 | 44 | 2 | 0 | -1 | -3 | 10 |
| 32.1 | 0 | 9 | 56 | -22 | 1 | -1 |
| 39.5 | 3 | 61 | 0 | 2 | -1 | -14 |
| 40.2 | 183 | 51 | 22 | 34 | 64 | 97 |
| 42.9 | 342 | 95 | 141 | 116 | 220 | 180 |
| 46.0 | 367 | 20 | 20 | 20 | 85 | 86 |
| 47.8 | 444 | 53 | 14 | 27 | 78 | 153 |
| 49.3 | 109 | 36 | 921 | 182 | 316 | 63 |
| 52.4 | 196 | 1 | 46 | 8 | -95 | -17 |
| 56.4 | 63 | 70 | 110 | -88 | -83 | 66 |
| 56.9 | 68 | 71 | 116 | 91 | -89 | -70 |
| 58.1 | 57 | 111 | 46 | -72 | 51 | -80 |
| 59.5 | 583 | 35 | 89 | 56 | 228 | 143 |
| 60.2 | 339 | 9 | 17 | -13 | 76 | -56 |
| 62.7 | 100 | 7 | 418 | 54 | 205 | 26 |
| 67.9 | 705 | 34 | 528 | -134 | -610 | 155 |
| 69.1 | 624 | 99 | 11 | -33 | 82 | -248 |
| 73.0 | 1202 | 1 | 3 | 2 | 57 | 33 |
| 75.5 | 22 | 234 | 16 | 61 | -19 | -71 |
| 76.3 | 320 | 26 | 248 | -81 | 282 | -92 |
| 78.9 | 153 | 2 | 78 | -12 | -109 | 17 |
| 79.5 | 147 | 797 | 2 | -42 | 18 | -342 |
| 83.3 | 243 | 0 | 852 | -5 | 455 | -3 |
| 84.4 | 88 | 1095 | 24 | -164 | -46 | 311 |
| 87.5 | 69 | 62 | 201 | 112 | 117 | 65 |
| 90.2 | 250 | 2116 | 1 | 52 | -18 | -727 |
| 91.8 | 270 | 28 | 228 | -79 | 248 | -86 |
| 94.5 | 176 | 200 | 583 | -341 | -320 | 188 |
| 96.2 | 80 | 396 | 124 | -222 | 100 | -178 |
| 99.6 | 2752 | 36 | 720 | -161 | 1408 | -315 |
| 101.6 | 2 | 3 | 2196 | -87 | -69 | 3 |
| 103.1 | 64 | 83 | 307 | -160 | 141 | -73 |
| 104.7 | 250 | 87 | 33 | 53 | 90 | 147 |
| 106.6 | 62 | 539 | 555 | 547 | 186 | 183 |
| 110.4 | 144 | 767 | 1069 | -905 | 392 | -332 |
| 113.2 | 188 | 952 | 2089 | 1410 | 626 | 423 |
| 113.8 | 51 | 355 | 786 | 528 | 201 | 135 |
| 115.8 | 173 | 252 | 65 | -128 | 106 | -209 |
| 116.9 | 29 | 120 | 1058 | 356 | 175 | 59 |
| 117.7 | 198 | 0 | 77 | 0 | -123 | 0 |
| 120.4 | 7 | 325 | 168 | -233 | -34 | 48 |
| 121.5 | 2256 | 466 | 166 | -278 | -612 | 1025 |
| 123.6 | 646 | 281 | 751 | -459 | -696 | 426 |
| 123.8 | 500 | 36 | 131 | -69 | 256 | -134 |
| 128.7 | 7 | 634 | 376 | -488 | 51 | -67 |
| 131.2 | 1124 | 259 | 131 | 184 | 383 | 539 |
| 133.7 | 469 | 1 | 51 | -7 | -155 | 21 |
| 134.9 | 131 | 258 | 427 | 332 | -236 | -184 |
| 136.5 | 1288 | 105 | 10 | -32 | -113 | 367 |
| 138.6 | 636 | 338 | 0 | -11 | -16 | 464 |
| 139.9 | 23 | 9 | 1 | 2 | 3 | 14 |
| 142.9 | 208 | 86 | 986 | 292 | 453 | 134 |
| 146.5 | 1215 | 80 | 1929 | -393 | -1531 | 312 |
| 148.9 | 169 | 2583 | 111 | -537 | -137 | 661 |
| 150.6 | 811 | 582 | 825 | -693 | 818 | -687 |
| 152.3 | 353 | 401 | 1240 | 705 | -662 | -376 |
| 155.1 | 101 | 31 | 1226 | -194 | 351 | -56 |
| 159.1 | 0 | 1029 | 103 | 326 | 5 | 17 |
| 159.5 | 2334 | 460 | 619 | 533 | -1202 | -1036 |
| 164.1 | 1268 | 14 | 808 | -108 | -1012 | 135 |
| 173.9 | 187 | 227 | 544 | 352 | -319 | -206 |
| 176.2 | 879 | 1237 | 41 | -226 | -190 | 1043 |
| 180.4 | 523 | 0 | 79 | -5 | -204 | 13 |
| 182.3 | 23 | 784 | 482 | 615 | 106 | 135 |
| 189.5 | 153 | 431 | 784 | -582 | 347 | -257 |
| 192.5 | 599 | 0 | 534 | -6 | -565 | 7 |
| 199.7 | 1557 | 39 | 678 | -163 | -1028 | 247 |
| 201.5 | 274 | 391 | 2 | 30 | -25 | -327 |
| 209.6 | 112 | 1144 | 35 | 199 | 62 | 358 |
| 211.6 | 3089 | 2 | 1439 | -51 | 2108 | -75 |
| 220.4 | 909 | 869 | 194 | 411 | 420 | 889 |
| 230.9 | 370 | 2873 | 7 | -138 | -49 | 1031 |
| 247.5 | 3911 | 32 | 945 | -174 | 1922 | -355 |
| 273.3 | 4 | 163 | 1585 | 508 | -76 | -24 |
| 277.7 | 3069 | 182 | 1470 | -517 | -2124 | 747 |
| 290.3 | 1977 | 698 | 65 | -213 | 359 | -1174 |
| 297.6 | 3069 | 5137 | 1160 | -2441 | -1886 | 3970 |
| 301.7 | 1494 | 3620 | 574 | -1442 | -926 | 2326 |
| 311.4 | 1994 | 207 | 8508 | -1327 | -4119 | 642 |
| 322.4 | 112 | 3261 | 82 | 517 | 96 | 604 |
| 335.0 | 10721 | 2969 | 149 | 666 | 1265 | 5642 |
| 364.2 | 317 | 11020 | 15 | -404 | 68 | -1869 |
| 374.1 | 747 | 360 | 2949 | -1030 | 1484 | -518 |
| 383.1 | 2388 | 2443 | 612 | -1223 | -1209 | 2415 |
| 397.7 | 0 | 47 | 55 | -51 | 0 | 0 |
| 400.7 | 8163 | 4644 | 531 | -1570 | -2081 | 6157 |
| 406.8 | 3518 | 6788 | 1395 | -3077 | 2215 | -4887 |
| 421.3 | 9 | 1835 | 0 | -15 | 1 | -128 |
| 424.4 | 379 | 842 | 47 | -199 | -134 | 565 |
| 433.0 | 8238 | 5652 | 1120 | 2516 | -3038 | -6824 |
| 437.9 | 223 | 1658 | 5241 | 2948 | -1082 | -608 |
| 441.4 | 1944 | 1645 | 2241 | 1920 | 2087 | 1788 |
| 458.1 | 376 | 167 | 618 | -322 | 482 | -251 |
| 462.4 | 728 | 1239 | 9 | 104 | 79 | 950 |
| 475.6 | 43 | 245 | 1 | 19 | 8 | 103 |
| 494.3 | 393 | 2496 | 24 | -244 | -97 | 990 |
| 508.6 | 9310 | 4434 | 133 | 769 | -1115 | -6425 |
| 513.3 | 8275 | 4788 | 56 | -516 | -678 | 6295 |
| 521.4 | 1104 | 108 | 20 | 46 | 147 | 345 |
| 527.0 | 8792 | 1489 | 1454 | 1471 | -3576 | -3618 |
| 535.3 | 4267 | 3834 | 9844 | -6144 | 6482 | -4045 |
| 541.7 | 830 | 353 | 1539 | 737 | -1130 | -541 |
| 558.5 | 477 | 12570 | 4136 | -7211 | -1405 | 2449 |
| 572.1 | 444 | 833 | 2488 | 1440 | 1051 | 608 |
| 590.8 | 67 | 6298 | 414 | 1616 | 166 | 649 |
| 641.9 | 723 | 14070 | 33 | -686 | -156 | 3189 |
| 644.4 | 2739 | 3358 | 5883 | -4444 | 4014 | -3033 |
| 671.1 | 3329 | 1708 | 5644 | 3105 | 4335 | 2385 |
| 706.1 | 1198 | 618 | 260 | 401 | 558 | 860 |
| 707.7 | 556 | 61 | 866 | 230 | -694 | -185 |
| 712.2 | 264 | 10 | 61 | 25 | 127 | 51 |
| 713.5 | 89 | 84 | 213 | -134 | -138 | 87 |
| 714.5 | 1632 | 1334 | 1110 | -1217 | -1346 | 1476 |
| 718.1 | 14 | 12 | 19 | 15 | -16 | -13 |
| 722.0 | 17 | 69 | 19 | 36 | -18 | -34 |
| 725.1 | 62 | 47 | 12 | 24 | -27 | -54 |
| 734.5 | 296 | 4 | 1 | 2 | 13 | 34 |
| 739.8 | 2381 | 630 | 88 | -235 | -458 | 1225 |
| 746.9 | 4777 | 1468 | 446 | -810 | -1460 | 2648 |
| 749.3 | 1511 | 2182 | 3 | 77 | -64 | -1816 |
| 753.8 | 22 | 8052 | 2215 | 4223 | 223 | 424 |
| 758.4 | 379 | 1704 | 378 | 803 | -379 | -804 |
| 765.8 | 236 | 24 | 256 | 79 | -246 | -76 |
| 798.4 | 5504 | 7856 | 3009 | 4862 | 4069 | 6576 |
| 798.7 | 399 | 4765 | 6 | 168 | 48 | 1378 |
| 803.6 | 11581 | 4709 | 3008 | 3764 | 5902 | 7385 |
| 807.9 | 827 | 2 | 100 | 13 | 288 | 36 |
| 811.7 | 22329 | 5 | 43 | -15 | 980 | -341 |
| 814.5 | 1614 | 502 | 12 | -77 | 138 | -900 |
| 818.3 | 20 | 445 | 25 | 106 | -23 | -94 |
| 822.6 | 1060 | 363 | 943 | -585 | -1000 | 620 |
| 846.9 | 12652 | 346 | 774 | 517 | -3130 | -2091 |
| 859.6 | 5806 | 84 | 3207 | 519 | -4315 | -699 |
| 865.3 | 1064 | 1547 | 851 | -1147 | -952 | 1283 |
| 899.3 | 81 | 3856 | 8 | -179 | -26 | 559 |
| 923.2 | 55 | 1934 | 34 | 255 | -43 | -326 |
| 939.3 | 8895 | 6910 | 356 | 1568 | -1779 | -7840 |
| 948.2 | 7 | 15168 | 4349 | -8122 | 173 | -323 |
| 966.6 | 6230 | 3692 | 11927 | 6636 | 8620 | 4796 |
| 987.7 | 1734 | 14745 | 96 | 1191 | -408 | -5056 |
| 1020.4 | 6 | 2515 | 2407 | -2460 | 116 | -118 |
| 1035.8 | 11 | 1448 | 84 | 348 | 31 | 129 |
| 1040.1 | 2188 | 729 | 3598 | -1619 | -2806 | 1262 |
| 1053.6 | 244 | 1729 | 8910 | -3926 | -1474 | 649 |
| 1055.6 | 22 | 4549 | 78 | -594 | 41 | -314 |
| 1061.3 | 3676 | 39 | 28 | 33 | 319 | 380 |
| 1068.8 | 46 | 52 | 4 | 15 | 14 | 49 |
| 1070.4 | 1924 | 7404 | 4773 | -5945 | 3031 | -3775 |
| 1074.2 | 61 | 557 | 3507 | -1397 | 463 | -184 |
| 1076.1 | 995 | 5210 | 728 | -1947 | 851 | -2277 |
| 1076.9 | 334 | 29 | 0 | -2 | 6 | -98 |
| 1136.1 | 392 | 752 | 2273 | 1307 | -944 | -543 |
| 1317.4 | 17916 | 67241 | 27798 | -43234 | -22317 | 34709 |
| 1319.4 | 6132 | 17247 | 24973 | 20753 | -12375 | -10284 |
| 1344.2 | 4380 | 26176 | 1 | -122 | -50 | 10708 |
| 1352.1 | 7372 | 5820 | 2255 | 3623 | -4078 | -6550 |
| 1355.6 | 42188 | 49446 | 11139 | 23469 | -21678 | -45673 |
| 1357.5 | 927 | 1728 | 49228 | -9222 | 6754 | -1265 |
| 1411.8 | 48629 | 33005 | 12162 | -20035 | -24319 | 40063 |
| 1430.4 | 8218 | 8705 | 13522 | -10849 | -10542 | 8458 |
| 1443.1 | 7706 | 36745 | 6230 | -15130 | 6929 | -16827 |
| 1458.7 | 14362 | 146 | 11662 | -1306 | -12942 | 1450 |
| 1491.8 | 19126 | 9073 | 25793 | 15298 | 22211 | 13173 |
| 1496.1 | 15818 | 66 | 47346 | -1765 | -27367 | 1020 |
| 1638.2 | 1293 | 1401 | 99 | 373 | -358 | -1346 |
| 3016.2 | 13466 | 113363 | 115599 | -114476 | -39455 | 39072 |
| 3063.4 | 129976 | 950 | 11930 | 3367 | -39378 | -11114 |
| 3268.8 | 31955 | 7801 | 114252 | -29854 | -60423 | 15789 |
| 3342.0 | 1144 | 5271 | 43179 | -15086 | -7028 | 2455 |
| 3453.4 | 81631 | 11413 | 1225 | 3739 | -10000 | -30523 |
| 3507.7 | 10266 | 15697 | 11457 | 13411 | 10846 | 12695 |
| 3540.6 | 108 | 813 | 57760 | -6851 | -2497 | 296 |
| 3557.9 | 43846 | 3013 | 32604 | 9911 | -37809 | -11493 |
| 3577.7 | 59 | 13781 | 26778 | -19210 | 1254 | -899 |
| 3643.7 | 8997 | 5909 | 20392 | -10977 | 13545 | -7291 |
| 3672.3 | 22922 | 11627 | 3191 | -6091 | 8552 | -16325 |
| 3735.5 | 1316 | 4231 | 3370 | 3776 | 2106 | 2360 |
| ε∞ | 2.773 | 2.866 | 2.577 | -0.052 | -0.119 | 0.048 |

Each line is a damped oscillator, which adds S/(ω₀² − ω² − iγω) to ε∞. A harmonic calculation gives no γ, so for drawing and tabulating the curves it is set to 3 cm⁻¹ plus 2% of ω₀, which is a setting and not a result. The peaks' heights rest on that, and their areas don't. With the complex index N = √ε, the reflectivity at normal incidence is |(N − 1)/(N + 1)|² and the absorption coefficient is 4πω Im N, with ω in cm⁻¹. Where a line is strong enough for its longitudinal frequency to lie well above it compared with the damping, the real part of the permittivity along its polarisation is negative over much of the range between the two, so light of that polarisation is strongly reflected there (a reststrahlen band), with a peak reflectivity that depends on the assumed damping. The permittivity has off-diagonal entries, which mix the polarisations, so these curves from its diagonal are approximate.

| cm⁻¹ | ε xx (real, imaginary) | ε yy (real, imaginary) | ε zz (real, imaginary) | Reflectivity along x, y, z (%) | Mean absorption (cm⁻¹) |
| --- | --- | --- | --- | --- | --- |
| 40 | 9.40, 2.37 | 6.09, 0.99 | 7.18, 0.74 | 26.8 18.3 21.0 | 121 |
| 80 | 3.56, 2.05 | 6.80, 3.27 | 6.10, 1.53 | 13.2 22.9 18.8 | 483 |
| 120 | 6.05, 4.02 | 3.49, 2.10 | 0.97, 2.89 | 23.1 13.2 17.6 | 1176 |
| 160 | 2.57, 3.22 | 2.26, 1.91 | 0.90, 1.91 | 16.6 10.1 11.8 | 1507 |
| 200 | 3.31, 1.69 | 3.57, 0.53 | 2.14, 0.80 | 11.4 9.8 4.9 | 721 |
| 240 | 3.75, 0.62 | 2.95, 0.34 | 2.86, 0.20 | 10.5 7.1 6.6 | 317 |
| 280 | 3.28, 1.31 | 4.40, 0.36 | 2.60, 0.80 | 10.2 12.7 6.6 | 806 |
| 320 | 3.36, 0.65 | 3.85, 1.19 | 1.39, 0.75 | 9.1 11.8 2.8 | 1052 |
| 360 | 2.90, 0.32 | 4.90, 1.95 | 2.83, 0.17 | 6.9 16.3 6.5 | 867 |
| 400 | 3.57, 2.32 | 3.88, 1.90 | 2.87, 0.36 | 14.1 13.6 6.8 | 1944 |
| 440 | 2.00, 1.20 | 2.12, 1.24 | 2.35, 1.45 | 6.2 6.6 8.1 | 2344 |
| 480 | 3.18, 0.26 | 3.18, 0.28 | 2.67, 0.09 | 8.0 8.0 5.8 | 359 |
| 520 | 2.36, 1.84 | 2.81, 0.85 | 3.38, 0.40 | 9.9 7.4 8.9 | 2009 |
| 560 | 2.07, 0.26 | 2.54, 1.70 | 2.30, 0.73 | 3.4 9.6 5.3 | 1958 |
| 600 | 2.61, 0.08 | 2.52, 0.43 | 2.49, 0.11 | 5.5 5.5 5.1 | 488 |
| 640 | 3.00, 0.34 | 3.24, 1.64 | 2.94, 0.51 | 7.3 11.1 7.3 | 1846 |
| 680 | 2.84, 0.23 | 2.63, 0.21 | 2.34, 0.30 | 6.6 5.7 4.6 | 648 |
| 720 | 3.08, 0.31 | 3.04, 0.25 | 2.55, 0.17 | 7.7 7.4 5.3 | 634 |
| 760 | 3.03, 0.38 | 2.67, 0.73 | 2.62, 0.21 | 7.5 6.6 5.7 | 1260 |
| 800 | 3.83, 1.78 | 2.80, 1.17 | 2.74, 0.42 | 13.1 8.3 6.3 | 3056 |
| 840 | 2.49, 0.86 | 2.76, 0.15 | 2.72, 0.14 | 6.3 6.2 6.0 | 1255 |
| 880 | 2.14, 0.23 | 3.07, 0.16 | 2.66, 0.09 | 3.7 7.5 5.8 | 566 |
| 920 | 2.67, 0.18 | 3.34, 0.37 | 2.90, 0.09 | 5.8 8.7 6.8 | 712 |
| 960 | 2.56, 0.36 | 2.72, 0.68 | 2.93, 0.54 | 5.5 6.7 7.3 | 1904 |
| 1000 | 2.51, 0.12 | 2.52, 0.44 | 2.73, 0.14 | 5.2 5.5 6.1 | 920 |
| 1040 | 2.72, 0.18 | 2.92, 0.34 | 2.91, 0.41 | 6.1 7.0 7.0 | 1186 |
| 1080 | 2.57, 0.17 | 2.53, 0.47 | 2.41, 0.35 | 5.4 5.6 4.9 | 1421 |
| 1120 | 2.73, 0.05 | 2.82, 0.09 | 2.67, 0.09 | 6.1 6.4 5.8 | 329 |
| 1160 | 2.83, 0.04 | 3.00, 0.07 | 2.75, 0.06 | 6.5 7.2 6.1 | 240 |
| 1200 | 2.94, 0.04 | 3.20, 0.08 | 2.90, 0.06 | 7.0 8.0 6.8 | 255 |
| 1240 | 3.09, 0.07 | 3.47, 0.14 | 3.09, 0.09 | 7.6 9.1 7.6 | 423 |
| 1280 | 3.35, 0.17 | 4.03, 0.40 | 3.46, 0.26 | 8.6 11.4 9.1 | 1150 |
| 1320 | 3.39, 0.88 | 3.45, 2.57 | 3.17, 1.60 | 9.6 14.8 10.8 | 7328 |
| 1360 | 2.57, 1.36 | 1.75, 1.92 | 2.19, 1.69 | 8.3 9.9 8.9 | 9099 |
| 1400 | 3.03, 0.96 | 2.51, 0.88 | 2.44, 0.53 | 8.5 6.5 5.4 | 4199 |
| 1440 | 2.22, 0.80 | 1.96, 1.20 | 2.43, 0.71 | 5.2 6.1 5.7 | 5425 |
| 1480 | 2.33, 0.66 | 1.92, 0.35 | 2.67, 1.03 | 5.2 2.9 7.5 | 4039 |
| 1520 | 1.93, 0.27 | 2.07, 0.13 | 1.48, 0.50 | 2.9 3.3 1.9 | 2199 |
| 1560 | 2.22, 0.08 | 2.27, 0.06 | 1.91, 0.12 | 3.9 4.1 2.6 | 582 |
| 1600 | 2.36, 0.04 | 2.39, 0.04 | 2.10, 0.06 | 4.5 4.6 3.4 | 310 |
| 1640 | 2.43, 0.05 | 2.45, 0.05 | 2.20, 0.04 | 4.8 4.9 3.8 | 289 |
| 1680 | 2.47, 0.02 | 2.50, 0.02 | 2.27, 0.02 | 5.0 5.1 4.1 | 149 |
| 1720 | 2.52, 0.01 | 2.55, 0.02 | 2.32, 0.02 | 5.2 5.3 4.3 | 107 |
| 1760 | 2.55, 0.01 | 2.58, 0.01 | 2.36, 0.01 | 5.3 5.4 4.5 | 84.6 |
| 1800 | 2.58, 0.01 | 2.61, 0.01 | 2.39, 0.01 | 5.4 5.5 4.6 | 70.1 |
| 1840 | 2.60, 0.01 | 2.64, 0.01 | 2.42, 0.01 | 5.5 5.6 4.7 | 59.9 |
| 1880 | 2.62, 0.01 | 2.66, 0.01 | 2.44, 0.01 | 5.6 5.7 4.8 | 52.5 |
| 1920 | 2.64, 0.01 | 2.67, 0.01 | 2.45, 0.01 | 5.6 5.8 4.9 | 46.9 |
| 1960 | 2.65, 0.01 | 2.69, 0.01 | 2.47, 0.01 | 5.7 5.9 4.9 | 42.7 |
| 2000 | 2.66, 0.00 | 2.71, 0.00 | 2.48, 0.01 | 5.8 5.9 5.0 | 39.5 |
| 2040 | 2.67, 0.00 | 2.72, 0.00 | 2.50, 0.01 | 5.8 6.0 5.1 | 37.0 |
| 2080 | 2.68, 0.00 | 2.73, 0.00 | 2.51, 0.00 | 5.9 6.0 5.1 | 35.2 |
| 2120 | 2.69, 0.00 | 2.74, 0.00 | 2.52, 0.00 | 5.9 6.1 5.1 | 34.0 |
| 2160 | 2.70, 0.00 | 2.75, 0.00 | 2.53, 0.00 | 5.9 6.1 5.2 | 33.1 |
| 2200 | 2.71, 0.00 | 2.76, 0.00 | 2.54, 0.00 | 6.0 6.2 5.2 | 32.8 |
| 2240 | 2.72, 0.00 | 2.77, 0.00 | 2.55, 0.00 | 6.0 6.2 5.3 | 32.8 |
| 2280 | 2.73, 0.00 | 2.78, 0.00 | 2.55, 0.00 | 6.0 6.2 5.3 | 33.2 |
| 2320 | 2.74, 0.00 | 2.78, 0.00 | 2.56, 0.00 | 6.1 6.3 5.3 | 34.1 |
| 2360 | 2.74, 0.00 | 2.79, 0.00 | 2.57, 0.00 | 6.1 6.3 5.4 | 35.4 |
| 2400 | 2.75, 0.00 | 2.80, 0.00 | 2.58, 0.00 | 6.1 6.3 5.4 | 37.3 |
| 2440 | 2.76, 0.00 | 2.81, 0.00 | 2.59, 0.01 | 6.2 6.4 5.4 | 39.8 |
| 2480 | 2.76, 0.00 | 2.81, 0.00 | 2.60, 0.01 | 6.2 6.4 5.5 | 43.1 |
| 2520 | 2.77, 0.00 | 2.82, 0.00 | 2.60, 0.01 | 6.2 6.4 5.5 | 47.4 |
| 2560 | 2.78, 0.01 | 2.83, 0.00 | 2.61, 0.01 | 6.3 6.5 5.6 | 52.9 |
| 2600 | 2.79, 0.01 | 2.84, 0.01 | 2.62, 0.01 | 6.3 6.5 5.6 | 60.1 |
| 2640 | 2.80, 0.01 | 2.85, 0.01 | 2.63, 0.01 | 6.3 6.5 5.6 | 69.6 |
| 2680 | 2.81, 0.01 | 2.86, 0.01 | 2.65, 0.01 | 6.4 6.6 5.7 | 82.6 |
| 2720 | 2.82, 0.01 | 2.87, 0.01 | 2.66, 0.01 | 6.4 6.6 5.8 | 101 |
| 2760 | 2.83, 0.01 | 2.88, 0.01 | 2.68, 0.01 | 6.5 6.7 5.8 | 127 |
| 2800 | 2.85, 0.01 | 2.90, 0.01 | 2.70, 0.02 | 6.6 6.7 5.9 | 167 |
| 2840 | 2.87, 0.02 | 2.92, 0.02 | 2.73, 0.03 | 6.6 6.8 6.0 | 234 |
| 2880 | 2.90, 0.03 | 2.95, 0.03 | 2.77, 0.04 | 6.8 7.0 6.2 | 356 |
| 2920 | 2.94, 0.04 | 3.00, 0.06 | 2.83, 0.07 | 6.9 7.2 6.5 | 625 |
| 2960 | 3.00, 0.08 | 3.08, 0.15 | 2.92, 0.16 | 7.2 7.5 6.9 | 1394 |
| 3000 | 3.09, 0.20 | 3.07, 0.48 | 2.93, 0.51 | 7.6 7.8 7.2 | 4266 |
| 3040 | 3.08, 0.49 | 2.55, 0.38 | 2.41, 0.44 | 7.8 5.5 5.1 | 5083 |
| 3080 | 2.51, 0.54 | 2.60, 0.12 | 2.43, 0.19 | 5.7 5.5 4.9 | 3479 |
| 3120 | 2.52, 0.18 | 2.68, 0.06 | 2.54, 0.10 | 5.2 5.8 5.2 | 1378 |
| 3160 | 2.63, 0.09 | 2.72, 0.03 | 2.63, 0.09 | 5.6 6.0 5.6 | 880 |
| 3200 | 2.71, 0.08 | 2.76, 0.03 | 2.74, 0.14 | 6.0 6.2 6.1 | 988 |
| 3240 | 2.77, 0.12 | 2.79, 0.04 | 2.83, 0.34 | 6.2 6.3 6.6 | 2026 |
| 3280 | 2.70, 0.16 | 2.78, 0.05 | 2.47, 0.53 | 6.0 6.3 5.4 | 3183 |
| 3320 | 2.71, 0.09 | 2.79, 0.04 | 2.41, 0.31 | 6.0 6.3 4.9 | 1937 |
| 3360 | 2.78, 0.08 | 2.80, 0.04 | 2.35, 0.24 | 6.3 6.3 4.5 | 1595 |
| 3400 | 2.85, 0.14 | 2.82, 0.04 | 2.42, 0.12 | 6.6 6.4 4.8 | 1279 |
| 3440 | 2.84, 0.33 | 2.83, 0.07 | 2.51, 0.11 | 6.7 6.5 5.1 | 2177 |
| 3480 | 2.61, 0.28 | 2.82, 0.09 | 2.60, 0.16 | 5.7 6.4 5.5 | 2362 |
| 3520 | 2.64, 0.21 | 2.79, 0.10 | 2.62, 0.33 | 5.7 6.3 5.8 | 2853 |
| 3560 | 2.59, 0.23 | 2.78, 0.09 | 2.38, 0.42 | 5.5 6.3 4.9 | 3519 |
| 3600 | 2.56, 0.13 | 2.76, 0.08 | 2.26, 0.24 | 5.4 6.2 4.2 | 2183 |
| 3640 | 2.60, 0.13 | 2.77, 0.07 | 2.29, 0.17 | 5.5 6.2 4.2 | 1773 |
| 3680 | 2.56, 0.12 | 2.74, 0.07 | 2.30, 0.10 | 5.4 6.1 4.2 | 1418 |
| 3720 | 2.56, 0.06 | 2.74, 0.04 | 2.34, 0.06 | 5.3 6.1 4.4 | 783 |
| 3760 | 2.59, 0.03 | 2.75, 0.03 | 2.36, 0.04 | 5.5 6.1 4.5 | 470 |
| 3800 | 2.61, 0.02 | 2.76, 0.01 | 2.39, 0.02 | 5.5 6.2 4.6 | 280 |
| 3840 | 2.63, 0.01 | 2.77, 0.01 | 2.41, 0.02 | 5.6 6.2 4.7 | 194 |
| 3880 | 2.64, 0.01 | 2.78, 0.01 | 2.42, 0.01 | 5.7 6.2 4.7 | 147 |
| 3920 | 2.65, 0.01 | 2.78, 0.00 | 2.43, 0.01 | 5.7 6.3 4.8 | 117 |
| 3960 | 2.66, 0.01 | 2.79, 0.00 | 2.45, 0.01 | 5.8 6.3 4.8 | 97.0 |
| 4000 | 2.67, 0.01 | 2.79, 0.00 | 2.45, 0.01 | 5.8 6.3 4.9 | 82.2 |
| 4040 | 2.67, 0.00 | 2.80, 0.00 | 2.46, 0.01 | 5.8 6.3 4.9 | 71.0 |
| 4080 | 2.68, 0.00 | 2.80, 0.00 | 2.47, 0.01 | 5.8 6.3 4.9 | 62.2 |
| 4120 | 2.68, 0.00 | 2.80, 0.00 | 2.47, 0.00 | 5.9 6.3 5.0 | 55.2 |
| 4160 | 2.69, 0.00 | 2.80, 0.00 | 2.48, 0.00 | 5.9 6.4 5.0 | 49.4 |
| 4200 | 2.69, 0.00 | 2.81, 0.00 | 2.48, 0.00 | 5.9 6.4 5.0 | 44.6 |
| 4240 | 2.70, 0.00 | 2.81, 0.00 | 2.49, 0.00 | 5.9 6.4 5.0 | 40.6 |
| 4280 | 2.70, 0.00 | 2.81, 0.00 | 2.49, 0.00 | 5.9 6.4 5.0 | 37.2 |
| 4320 | 2.70, 0.00 | 2.81, 0.00 | 2.50, 0.00 | 5.9 6.4 5.0 | 34.2 |

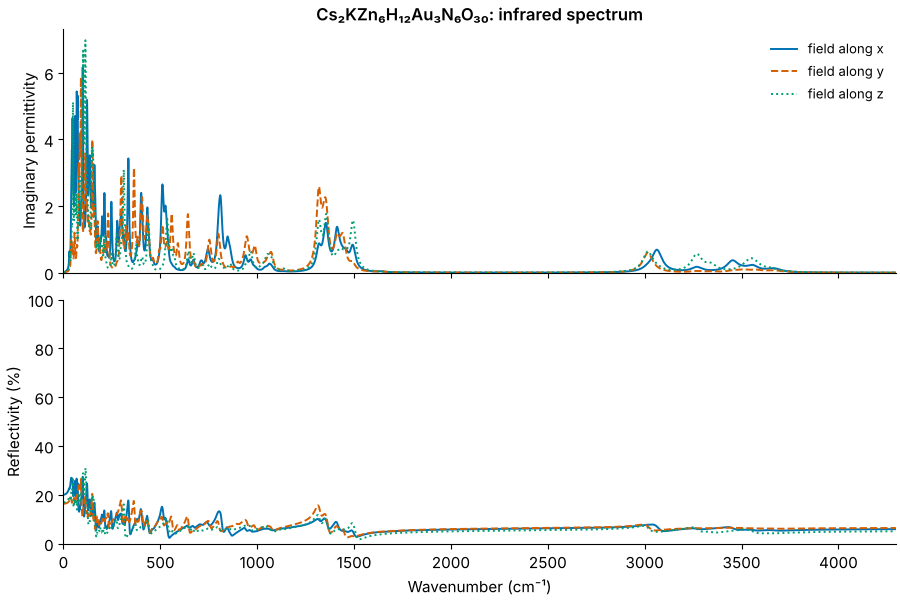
The imaginary permittivity (top) and the reflectivity at normal incidence (bottom) of ordering F1-1 (P1), for light polarised along each Cartesian axis. Each line has an assumed width of 3 cm⁻¹ plus 2% of its frequency.

Without damping, the widest bands of negative permittivity are 3064–3071 cm⁻¹ along x; 1356–1365 cm⁻¹ along y; 1496–1506 cm⁻¹ along z.

## Error bars

The whole strength is 34400 ± 59 km/mol per formula unit. Worked out again, it changes by 59.0 with the Born charges raised by the program's estimate of their error.

The error bars are numerical, and rounded up. They leave out the functional's own error, which is usually the larger, and all effects of temperature.

## Limits

Widths are assumed. Overtones, combinations, free carriers and the shifts that a powder's grains cause are left out.
